# Growing a film: the amorphous limit and substrates: Rb9Ca5Sn4H27, polymorph S10

The nominal charges in Rb9Ca5Sn4H27 are Rb +1, Ca +2, Sn +2 and H -1.

Five copies of S1, of 135 atoms each, were melted in the learned potential at 2000 K, which is superheated and no melting point, and held there for 8 ps. Each liquid was relaxed as it stood, and also cooled from 1500 to 400 K at 34.4 K/ps and then relaxed.

To melt it, the crystal was expanded and heated in steps. The slowest element's mean square displacement in each step, as the median of the five, and then in each held liquid over its second half:
```
1200 K  0.99 Å²
1600 K  3.27 Å²
2000 K  11.81 Å²
in the liquids: 14.9 17.9 12.3 13.5 21.6 Å²
```

Energies in meV/atom at 0 K. Strongest Bragg peak (S1 has 0.25; above 0.5 not counted as a glass, a test that a recrystallised sample would pass here). Share of the nominal anions bonded to another one.
```
melt  quench   E - E(S1)  V/V(S1)  Bragg peak  paired anions
   1  at once      +60.0     1.03        0.10           0.22  not fully relaxed
   2  at once      +59.5     1.03        0.12           0.25
   3  at once      +40.8     1.04        0.10           0.25
   4  at once      +54.9     1.02        0.10           0.22
   5  at once      +74.9     1.08        0.08           0.25
   1  cooled       +47.3     1.07        0.17           0.22
   2  cooled       +42.5     1.12        0.11           0.25
   3  cooled       +35.4     1.09        0.11           0.25
   4  cooled       +39.2     1.08        0.10           0.25
   5  cooled       +51.6     1.10        0.10           0.27
at once: 5 glasses, lowest +40.8, mean +58.0, standard deviation 12.2
cooled: 5 glasses, lowest +35.4, mean +43.2, standard deviation 6.4
```

The samples are small and were cooled in picoseconds, so a real amorphous film would lie lower, and the limit is an upper bound. The standard deviation is between melts, and leaves out the error of the potential. Only lattices were compared, with nothing calculated of the interface or of reactions at it. Matches in large cells often arise by chance. The glasses have more bonds between anions than the crystal, so they aren't quite the same compound in another arrangement.

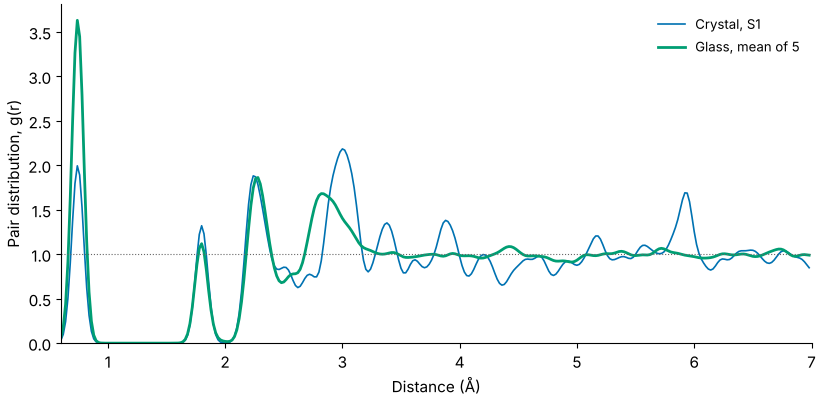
The pair distribution of all atoms in S1 and in the cooled glasses, broadened by 0.05 Å.

Each close polymorph's matches follow. Planes are indexed in the conventional cell on the first line, and a positive strain stretches the film.

```
S10: P1, a b c 5.948 9.157 17.682, angles 102.3 90.6 107.6, from DFT
substrate  face        film plane  cells, film:substrate  area (Å²)  film's strains (%)
InP        (0 0 1)     (0 0 1)                       1:3       52.0  +1.67 -1.53
MgO        (0 0 1)     (0 0 1)                       1:6       52.6  +2.26 -0.96
substrates that match: 2 of 29
```

```
S6: P1, a b c 5.971 9.175 17.569, angles 101.9 90.3 108.3, from DFT
substrate  face        film plane  cells, film:substrate  area (Å²)  film's strains (%)
InP        (0 0 1)     (0 0 1)                       1:3       52.0  +1.49 -1.53
MgO        (0 0 1)     (0 0 1)                       1:6       52.6  +2.08 -0.96
substrates that match: 2 of 29
```

```
F1: P1, a b c 5.950 9.184 17.620, angles 78.0 89.4 72.2, from DFT, at this ordering's positions with shared sites taken as one
substrate  face        film plane  cells, film:substrate  area (Å²)  film's strains (%)
InP        (0 0 1)     (0 0 1)                       1:3       52.0  +1.36 -1.43
MgO        (0 0 1)     (0 0 1)                       1:6       52.6  +1.95 -0.86
substrates that match: 2 of 29
```

```
S12: P1, a b c 5.969 9.226 17.440, angles 78.5 89.9 72.2, from DFT
substrate  face        film plane  cells, film:substrate  area (Å²)  film's strains (%)
MgO        (0 0 1)     (0 0 1)                       1:6       52.6  +1.49 -1.20
InP        (0 0 1)     (0 0 1)                       1:3       52.0  +0.90 -1.77
substrates that match: 2 of 29
```

```
S5: P1, a b c 5.972 9.168 17.557, angles 102.0 90.2 107.3, from DFT
substrate  face        film plane  cells, film:substrate  area (Å²)  film's strains (%)
InP        (0 0 1)     (0 0 1)                       1:3       52.0  +1.60 -2.15
MgO        (0 0 1)     (0 0 1)                       1:6       52.6  +2.19 -1.59
substrates that match: 2 of 29
```

```
S3: P1, a b c 5.977 9.194 17.495, angles 101.4 90.2 108.1, from DFT
substrate  face        film plane  cells, film:substrate  area (Å²)  film's strains (%)
InP        (0 0 1)     (0 0 1)                       1:3       52.0  +1.24 -1.71
MgO        (0 0 1)     (0 0 1)                       1:6       52.6  +1.83 -1.13
substrates that match: 2 of 29
```

```
S8: P1, a b c 5.959 9.178 17.483, angles 101.8 90.1 107.4, from DFT
substrate  face        film plane  cells, film:substrate  area (Å²)  film's strains (%)
InP        (0 0 1)     (0 0 1)                       1:3       52.0  +1.49 -1.87
MgO        (0 0 1)     (0 0 1)                       1:6       52.6  +2.08 -1.30
substrates that match: 2 of 29
```

```
S4: P1, a b c 5.974 9.191 17.560, angles 78.1 89.9 72.0, from DFT
substrate  face        film plane  cells, film:substrate  area (Å²)  film's strains (%)
InP        (0 0 1)     (0 0 1)                       1:3       52.0  +1.27 -1.73
MgO        (0 0 1)     (0 0 1)                       1:6       52.6  +1.85 -1.16
substrates that match: 2 of 29
```

```
S7: P1, a b c 5.911 9.254 17.808, angles 77.7 89.9 71.5, from DFT
substrate  face        film plane  cells, film:substrate  area (Å²)  film's strains (%)
InP        (0 0 1)     (0 0 1)                       1:3       52.0  +0.63 -0.42
MgO        (0 0 1)     (0 0 1)                       1:6       52.6  +1.21 +0.16
substrates that match: 2 of 29
```

```
S2: P1, a b c 6.655 10.072 13.770, angles 104.4 96.9 98.5, from DFT
substrate  face        film plane  cells, film:substrate  area (Å²)  film's strains (%)
Cu         (1 1 1)     (0 0 1)                      1:12       65.9  +1.84 -2.41
MgO        (0 0 1)     (0 1 -1)                     1:11       96.4  +1.39 -1.88
ZnO        (0 0 0 1)   (0 1 0)                      1:10       90.4  +2.33 -2.90
substrates that match: 3 of 29
```

```
S186: P1, a b c 5.972 9.082 18.090, angles 77.2 81.0 72.0, from DFT
substrate  face        film plane  cells, film:substrate  area (Å²)  film's strains (%)
InP        (0 0 1)     (0 0 1)                       1:3       52.0  +2.50 -1.69
MgO        (0 0 1)     (0 1 0)                      1:12      105.2  -0.27 -1.17
substrates that match: 2 of 29
```

Those substrates' conventional cells, in Å, as relaxed in r²SCAN+rVV10:
```
InP      F-43m     5.887 5.887 5.887
MgO      Fm-3m     4.187 4.187 4.187
Cu       Fm-3m     3.561 3.561 3.561
ZnO      P6_3mc    3.231 3.231 5.201
```
